# The electronic structure of Mn5Co3F26, state by state (part 1 of 2)

The nominal charges in Mn5Co3F26 are Mn +4, Co +2 and F -1. A search with a learned interatomic potential found its low states, of which a few were chosen to stand for the rest. The states were relaxed in DFT (VASP 6.6.1, r²SCAN+rVV10, PAW, a cutoff of 600 eV, no spin-orbit coupling and no U), keeping their symmetry. They were picked by the potential's energies, as the lowest states of the close polymorphs and of some unlike ones, with samples of the orderings, so some low states are left out. The relaxations used a coarser k-mesh than the final energies and bands. Spins started parallel, so other magnetic orders weren't tried here. A structure is given by its space group, its conventional cell in Å and degrees, and one atom of each site, with its Wyckoff position and fractional coordinates. Wave vectors and meshes refer to the primitive cell that was calculated, which isn't always the one printed. An atom's neighbours are those within 1.2 times the distance of its nearest, with each distance scaled by the two atoms' covalent radii, and any within the sum of those radii.

F1-1, one ordering of polymorph F1, has 34 atoms in the cell that was calculated.
Its relaxation, from the learned potential's structure, with the volume in Å³/atom, the pressure in GPa, the largest force in eV/Å and the energy in meV/atom above the last step's:
11.815 +0.93 0.620 +14.80
11.580 +1.46 0.635 +14.39
11.546 -0.42 0.635 +12.14
11.605 -1.43 0.920 +8.63
11.636 -1.18 0.948 +8.40
11.626 -0.79 0.598 +3.64
11.560 +1.32 2.361 +7.75
11.553 -0.08 0.390 +0.90
11.481 +0.92 0.871 +2.56
11.553 -0.08 0.389 +0.91
11.323 +0.60 0.403 +1.26
11.518 +0.02 0.099 +0.11
11.508 +0.07 0.037 0.00
Relaxed:
P1; a 4.926, b 5.228, c 15.407, α 93.6, β 98.8, γ 90.3
Mn 0.421 0.675 0.750
Mn 0.544 0.640 0.986
Mn 0.921 0.173 0.750
Mn 0.146 0.122 0.218
Mn 0.789 0.209 0.517
Co 0.296 0.709 0.512
Co 0.661 0.622 0.224
Co 0.042 0.139 0.985
F 0.107 0.481 0.783
F 0.956 0.822 0.183
F 0.568 0.372 0.719
F 0.462 0.941 0.244
F 0.512 0.031 0.554
F 0.477 0.627 0.100
F 0.614 0.650 0.873
F 0.953 0.908 0.491
F 0.370 0.715 0.407
F 0.361 0.337 0.955
F 0.724 0.943 0.015
F 0.233 0.702 0.630
F 0.637 0.508 0.551
F 0.861 0.469 0.015
F 0.833 0.301 0.182
F 0.071 0.116 0.323
F 0.277 0.977 0.783
F 0.990 0.201 0.634
F 0.834 0.614 0.329
F 0.230 0.131 0.104
F 0.852 0.148 0.864
F 0.081 0.384 0.490
F 0.613 0.213 0.413
F 0.741 0.863 0.718
F 0.337 0.425 0.244
F 0.226 0.811 0.955
Mn has 6 F at 1.70–2.05 Å; Co has 6 F at 1.71–2.02 Å.
By those neighbours, the Mn polyhedra share corners with one another and form isolated groups and sheets; no two Co share an anion. All the bonds between cations and anions together form sheets.

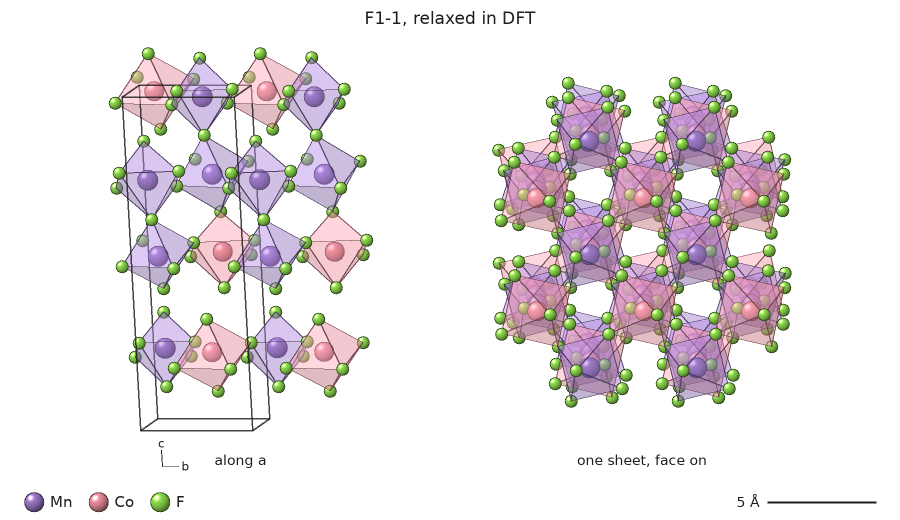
F1-1, relaxed in DFT, seen along a (left) and as one sheet, face on (right), with its conventional cell outlined. Polyhedra are drawn round Mn and Co.

Volume 11.51 Å³/atom. Energy +9.0 meV/atom above DFT's lowest, where the learned potential had 0.0 above its own lowest of these.
On the final k-mesh, 7×7×3, the largest force is 0.037 eV/Å.
The gap is 0.18 eV, and the smallest direct one 0.19 eV.
The valence top lies at k = (0.000, -0.429, 0.333) in the calculated cell's axes in the down spin, and is 90% Co d and 8% F p. Its inverse masses along x, y and z are 0.11, 0.18 and 0.01 per electron mass.
The conduction bottom lies at k = (0.000, -0.143, 0.333) in the calculated cell's axes in the down spin, and is 82% Co d and 15% F p. Its inverse masses along x, y and z are 0.04, 0.03 and 0.01 per electron mass.
The net moment's size is 28.00 μB for the 34 atoms, with F 0.03 to 0.40, Mn 2.76 to 3.70 and Co 2.73 to 3.17 in the atoms' spheres.
The relaxation and the bands in r²SCAN+rVV10 took 9994 s on 60 CPU cores (Intel(R) Xeon(R) Processor), not counting earlier runs of it.
The density of states per eV and atom, smeared by 0.1 eV, against the energy in eV from the valence top. An orbital's share counts only what lies in the atoms' spheres. Energies with no states are left out. Columns: total, F p, Mn d, Co d, up, down.
-8.0: 0.30 0.15 0.04 0.07 0.30 0.00
-7.8: 0.35 0.18 0.04 0.06 0.35 0.00
-7.6: 0.53 0.31 0.08 0.04 0.44 0.09
-7.4: 0.60 0.36 0.08 0.03 0.36 0.25
-7.2: 0.73 0.43 0.09 0.06 0.43 0.30
-7.0: 0.95 0.54 0.12 0.09 0.56 0.39
-6.8: 0.89 0.51 0.13 0.07 0.50 0.38
-6.6: 0.86 0.49 0.12 0.08 0.58 0.29
-6.4: 0.92 0.54 0.12 0.08 0.59 0.34
-6.2: 1.09 0.67 0.12 0.07 0.54 0.55
-6.0: 1.10 0.69 0.10 0.06 0.46 0.64
-5.8: 0.95 0.60 0.09 0.06 0.41 0.53
-5.6: 0.80 0.51 0.07 0.05 0.35 0.45
-5.4: 0.64 0.41 0.06 0.04 0.27 0.37
-5.2: 0.68 0.44 0.05 0.05 0.33 0.35
-5.0: 0.83 0.55 0.06 0.06 0.40 0.43
-4.8: 0.86 0.59 0.05 0.05 0.41 0.45
-4.6: 0.89 0.63 0.04 0.05 0.45 0.44
-4.4: 1.03 0.75 0.04 0.05 0.51 0.52
-4.2: 1.18 0.88 0.04 0.05 0.66 0.52
-4.0: 1.40 1.08 0.04 0.06 0.82 0.58
-3.8: 1.62 1.28 0.04 0.05 0.82 0.79
-3.6: 1.49 1.18 0.03 0.05 0.55 0.94
-3.4: 1.09 0.84 0.03 0.07 0.43 0.66
-3.2: 0.83 0.57 0.05 0.11 0.48 0.36
-3.0: 0.78 0.50 0.08 0.11 0.47 0.31
-2.8: 0.78 0.48 0.13 0.09 0.43 0.35
-2.6: 0.69 0.35 0.21 0.07 0.51 0.18
-2.4: 0.50 0.18 0.23 0.05 0.50 0.01
-2.2: 0.41 0.15 0.20 0.04 0.41 0.00
-2.0: 0.52 0.20 0.21 0.07 0.52 0.00
-1.8: 0.51 0.18 0.13 0.17 0.51 0.00
-1.6: 0.29 0.08 0.03 0.16 0.20 0.08
-1.4: 0.31 0.06 0.01 0.22 0.14 0.17
-1.2: 0.15 0.04 0.01 0.09 0.12 0.03
-1.0: 0.02 0.01 0.01 0.01 0.02 0.00
-0.8: 0.07 0.02 0.05 0.00 0.07 0.00
-0.6: 0.08 0.02 0.06 0.00 0.08 0.00
-0.4: 0.12 0.03 0.07 0.01 0.11 0.01
-0.2: 0.16 0.02 0.02 0.11 0.03 0.14
0.0: 0.16 0.01 0.00 0.13 0.00 0.16
0.2: 0.31 0.05 0.01 0.24 0.00 0.31
0.4: 0.29 0.05 0.02 0.19 0.03 0.26
0.6: 0.10 0.02 0.06 0.01 0.09 0.01
0.8: 0.06 0.02 0.04 0.00 0.06 0.00
1.0: 0.24 0.06 0.14 0.02 0.20 0.04
1.2: 0.53 0.11 0.30 0.08 0.30 0.23
1.4: 0.57 0.09 0.36 0.08 0.17 0.40
1.6: 0.43 0.06 0.27 0.07 0.07 0.36
1.8: 0.64 0.11 0.39 0.09 0.18 0.46
2.0: 0.46 0.07 0.25 0.12 0.07 0.39
2.2: 0.23 0.03 0.12 0.07 0.00 0.23
2.4: 0.33 0.03 0.23 0.04 0.00 0.33
2.6: 0.38 0.03 0.30 0.02 0.00 0.38
2.8: 0.33 0.04 0.25 0.01 0.00 0.33
3.0: 0.36 0.05 0.25 0.04 0.00 0.36
3.2: 0.25 0.04 0.15 0.05 0.00 0.25
3.4: 0.21 0.03 0.12 0.05 0.00 0.21
3.6: 0.22 0.03 0.12 0.06 0.00 0.22
3.8: 0.16 0.03 0.09 0.04 0.00 0.16
4.0: 0.07 0.01 0.04 0.02 0.00 0.07
4.2: 0.10 0.01 0.07 0.01 0.00 0.10
4.4: 0.11 0.02 0.08 0.00 0.00 0.11
4.6: 0.05 0.01 0.04 0.00 0.00 0.05
4.8: 0.01 0.00 0.01 0.00 0.00 0.01
6.2: 0.01 0.00 0.00 0.00 0.01 0.00
6.4: 0.01 0.00 0.00 0.00 0.01 0.00
6.6: 0.01 0.00 0.00 0.00 0.01 0.01
6.8: 0.03 0.00 0.00 0.00 0.02 0.01
7.0: 0.04 0.00 0.00 0.00 0.03 0.01
7.2: 0.02 0.00 0.00 0.00 0.01 0.01
7.4: 0.06 0.00 0.00 0.00 0.03 0.03
7.6: 0.06 0.01 0.00 0.00 0.04 0.02
7.8: 0.04 0.00 0.00 0.00 0.03 0.01
8.0: 0.07 0.01 0.00 0.00 0.04 0.03
8.2: 0.09 0.01 0.00 0.00 0.05 0.04
8.4: 0.06 0.01 0.00 0.00 0.04 0.02
8.6: 0.10 0.01 0.00 0.00 0.06 0.04
8.8: 0.10 0.01 0.00 0.00 0.05 0.05
9.0: 0.09 0.01 0.00 0.00 0.05 0.03
9.2: 0.12 0.02 0.00 0.00 0.07 0.06
9.4: 0.11 0.02 0.00 0.00 0.06 0.05
9.6: 0.10 0.01 0.00 0.00 0.04 0.05
9.8: 0.10 0.02 0.00 0.00 0.05 0.06
10.0: 0.13 0.02 0.00 0.00 0.06 0.07
10.2: 0.14 0.02 0.00 0.00 0.08 0.07
10.4: 0.15 0.02 0.00 0.00 0.09 0.06
10.6: 0.18 0.03 0.00 0.00 0.10 0.08
10.8: 0.18 0.03 0.00 0.00 0.09 0.09
11.0: 0.20 0.03 0.00 0.00 0.11 0.09
11.2: 0.20 0.03 0.00 0.00 0.10 0.09
11.4: 0.21 0.03 0.00 0.00 0.11 0.10
11.6: 0.26 0.04 0.00 0.00 0.14 0.12
11.8: 0.24 0.04 0.00 0.00 0.13 0.11
12.0: 0.27 0.04 0.00 0.00 0.14 0.13
12.2: 0.27 0.04 0.00 0.00 0.14 0.13
12.4: 0.29 0.04 0.00 0.00 0.15 0.14
12.6: 0.29 0.04 0.00 0.00 0.15 0.14
12.8: 0.30 0.04 0.00 0.00 0.15 0.14
13.0: 0.33 0.04 0.00 0.00 0.16 0.17
13.2: 0.32 0.04 0.00 0.00 0.17 0.15
13.4: 0.30 0.04 0.00 0.00 0.15 0.15
13.6: 0.31 0.04 0.00 0.00 0.15 0.16
13.8: 0.31 0.04 0.00 0.00 0.15 0.16
14.0: 0.30 0.04 0.00 0.00 0.16 0.15

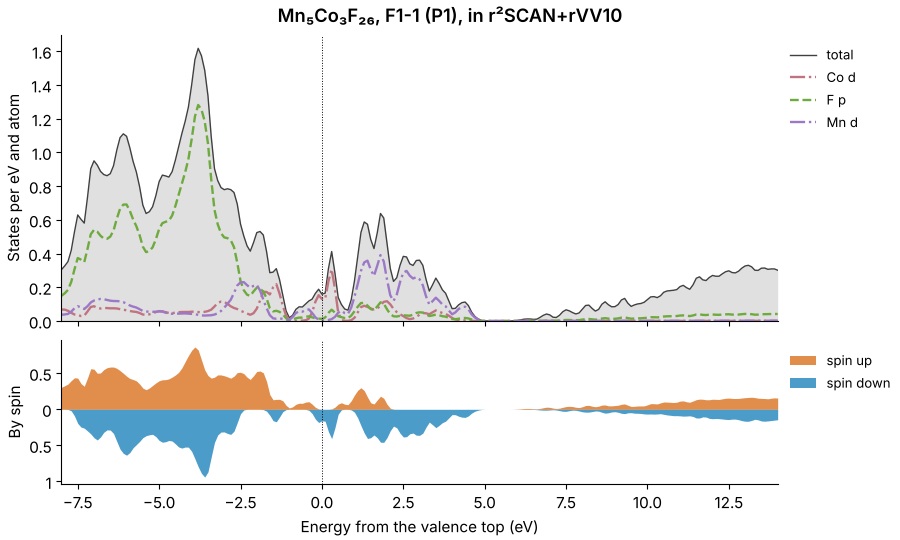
Density of states of F1-1, smeared by 0.1 eV. The gap on the k-mesh is 0.18 eV. The valence top has most weight on Co d, and the conduction bottom on Co d. No bands along a path were calculated for this cell of 34 atoms.

F1-10, an ordering of polymorph F1, has 34 atoms in the cell that was calculated.
Its relaxation, from the learned potential's structure, with the volume in Å³/atom, the pressure in GPa, the largest force in eV/Å and the energy in meV/atom above the last step's:
11.835 +0.73 0.733 +21.94
11.600 +1.24 0.734 +21.45
11.518 -0.83 1.326 +15.22
11.441 -2.26 0.790 +12.35
11.441 -2.20 0.869 +12.67
11.441 -2.27 0.956 +10.14
11.214 -1.43 1.015 +10.68
11.441 -2.42 0.986 +10.20
11.214 -1.32 1.036 +10.72
11.434 -0.27 1.131 +6.89
11.447 -0.12 0.420 -0.89
11.323 +1.21 0.573 0.00
The relaxation didn't finish. Its last structure:
P1; a 4.904, b 5.231, c 15.382, α 86.8, β 81.1, γ 89.9
Mn 0.078 0.821 0.750
Mn 0.200 0.792 0.514
Mn 0.692 0.292 0.514
Mn 0.338 0.385 0.219
Mn 0.969 0.856 0.989
Co 0.578 0.320 0.750
Co 0.468 0.356 0.987
Co 0.846 0.885 0.227
F 0.898 0.514 0.780
F 0.056 0.207 0.184
F 0.405 0.650 0.720
F 0.500 0.079 0.245
F 0.484 0.970 0.551
F 0.532 0.372 0.103
F 0.413 0.343 0.871
F 0.037 0.098 0.489
F 0.629 0.284 0.407
F 0.675 0.685 0.959
F 0.263 0.027 0.018
F 0.759 0.305 0.630
F 0.352 0.488 0.550
F 0.122 0.552 0.018
F 0.186 0.685 0.184
F 0.926 0.895 0.330
F 0.750 0.993 0.782
F 0.004 0.805 0.629
F 0.165 0.397 0.324
F 0.785 0.876 0.104
F 0.142 0.839 0.875
F 0.906 0.613 0.486
F 0.378 0.783 0.409
F 0.261 0.127 0.722
F 0.637 0.559 0.244
F 0.818 0.161 0.959
Mn has 6 F at 1.71–1.99 Å; Co has 6 F at 1.70–2.01 Å.
By those neighbours, the Mn polyhedra share corners with one another and form isolated groups and sheets; the Co polyhedra share corners with one another and form isolated groups. All the bonds between cations and anions together form sheets.

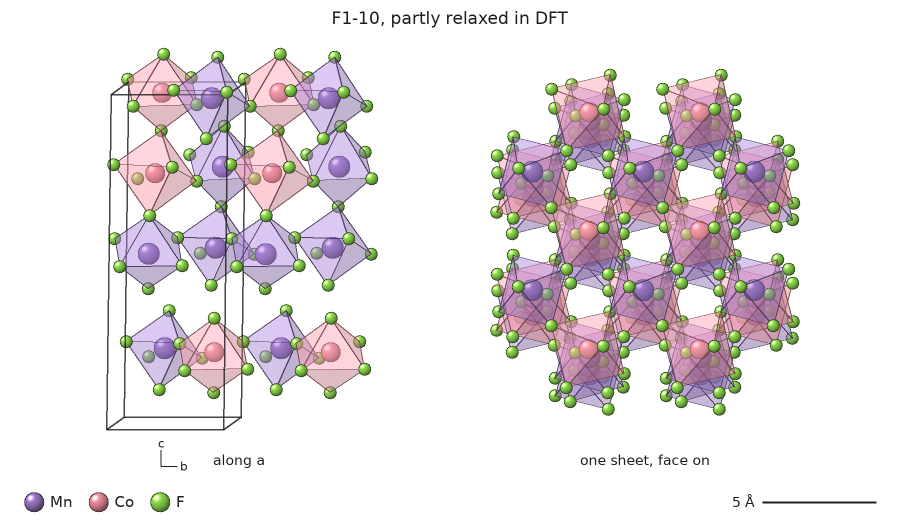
F1-10, partly relaxed in DFT, seen along a (left) and as one sheet, face on (right), with its conventional cell outlined. Polyhedra are drawn round Mn and Co.

Volume 11.45 Å³/atom. Energy +8.7 meV/atom above DFT's lowest, where the learned potential had +3.6 above its own lowest of these.
On the final k-mesh, 5×4×2, the largest force is 0.458 eV/Å.
It is a metal, with 0.207 states per eV and atom at the Fermi level (0.086 up and 0.122 down), whose weight in the atoms' spheres is 50% Co d, 30% Mn d and 19% F p.
The net moment's size is 27.68 μB for the 34 atoms, with F 0.03 to 0.41, Mn 2.76 to 3.50 and Co 2.96 to 3.16 in the atoms' spheres.
The relaxation and the bands in r²SCAN+rVV10 took 16051 s on 60 CPU cores (Intel(R) Xeon(R) Processor), not counting earlier runs of it.
The density of states per eV and atom, smeared by 0.1 eV, against the energy in eV from the Fermi level. An orbital's share counts only what lies in the atoms' spheres. Energies with no states are left out. Columns: total, F p, Mn d, Co d, up, down.
-8.0: 0.26 0.13 0.03 0.06 0.26 0.00
-7.8: 0.28 0.15 0.03 0.05 0.28 0.00
-7.6: 0.26 0.15 0.03 0.03 0.22 0.04
-7.4: 0.52 0.31 0.07 0.03 0.35 0.17
-7.2: 0.66 0.38 0.08 0.06 0.48 0.18
-7.0: 0.81 0.48 0.09 0.07 0.45 0.36
-6.8: 0.82 0.48 0.11 0.06 0.43 0.39
-6.6: 0.87 0.50 0.13 0.06 0.58 0.29
-6.4: 0.94 0.54 0.14 0.06 0.64 0.30
-6.2: 1.03 0.63 0.13 0.06 0.52 0.51
-6.0: 1.00 0.63 0.10 0.05 0.46 0.54
-5.8: 0.99 0.63 0.08 0.06 0.42 0.57
-5.6: 0.86 0.55 0.07 0.06 0.36 0.50
-5.4: 0.76 0.47 0.07 0.05 0.33 0.42
-5.2: 0.74 0.46 0.07 0.05 0.37 0.38
-5.0: 0.71 0.45 0.06 0.06 0.36 0.35
-4.8: 0.79 0.51 0.06 0.06 0.38 0.41
-4.6: 0.87 0.58 0.06 0.06 0.43 0.44
-4.4: 1.01 0.69 0.07 0.06 0.54 0.47
-4.2: 1.06 0.76 0.05 0.06 0.55 0.50
-4.0: 1.20 0.90 0.05 0.06 0.66 0.54
-3.8: 1.41 1.09 0.04 0.06 0.78 0.63
-3.6: 1.57 1.23 0.05 0.07 0.79 0.79
-3.4: 1.58 1.22 0.05 0.09 0.66 0.92
-3.2: 1.26 0.94 0.06 0.10 0.57 0.69
-3.0: 0.75 0.51 0.06 0.09 0.46 0.29
-2.8: 0.62 0.37 0.09 0.10 0.38 0.25
-2.6: 0.72 0.40 0.13 0.12 0.45 0.27
-2.4: 0.70 0.37 0.14 0.13 0.45 0.25
-2.2: 0.40 0.15 0.13 0.08 0.38 0.02
-2.0: 0.59 0.22 0.22 0.11 0.59 0.00
-1.8: 0.51 0.20 0.19 0.09 0.51 0.00
-1.6: 0.37 0.13 0.11 0.10 0.31 0.06
-1.4: 0.33 0.12 0.09 0.10 0.25 0.08
-1.2: 0.19 0.08 0.06 0.04 0.19 0.00
-1.0: 0.02 0.01 0.00 0.01 0.01 0.01
-0.8: 0.10 0.01 0.00 0.09 0.00 0.10
-0.6: 0.15 0.02 0.01 0.12 0.01 0.14
-0.4: 0.15 0.02 0.04 0.08 0.05 0.09
-0.2: 0.23 0.04 0.09 0.08 0.13 0.09
0.0: 0.20 0.04 0.06 0.09 0.09 0.11
0.2: 0.25 0.04 0.01 0.19 0.00 0.25
0.4: 0.09 0.01 0.00 0.07 0.00 0.09
0.6: 0.02 0.00 0.01 0.00 0.01 0.00
0.8: 0.14 0.03 0.07 0.04 0.10 0.04
1.0: 0.33 0.06 0.14 0.11 0.19 0.14
1.2: 0.42 0.08 0.16 0.15 0.20 0.22
1.4: 0.30 0.06 0.16 0.06 0.16 0.14
1.6: 0.45 0.07 0.30 0.04 0.16 0.29
1.8: 0.64 0.10 0.45 0.05 0.14 0.49
2.0: 0.47 0.07 0.29 0.08 0.08 0.39
2.2: 0.49 0.07 0.30 0.09 0.10 0.39
2.4: 0.26 0.03 0.15 0.06 0.03 0.23
2.6: 0.33 0.03 0.21 0.05 0.00 0.33
2.8: 0.37 0.05 0.24 0.06 0.00 0.37
3.0: 0.37 0.05 0.23 0.07 0.00 0.37
3.2: 0.40 0.05 0.27 0.05 0.00 0.40
3.4: 0.32 0.05 0.21 0.03 0.00 0.32
3.6: 0.13 0.02 0.07 0.03 0.00 0.13
3.8: 0.09 0.02 0.05 0.02 0.00 0.09
4.0: 0.13 0.02 0.09 0.01 0.00 0.13
4.2: 0.15 0.03 0.11 0.01 0.00 0.15
4.4: 0.12 0.02 0.08 0.00 0.00 0.12
4.6: 0.09 0.02 0.07 0.00 0.00 0.09
4.8: 0.02 0.00 0.01 0.00 0.00 0.02
6.4: 0.01 0.00 0.00 0.00 0.01 0.00
6.6: 0.02 0.00 0.00 0.00 0.02 0.01
6.8: 0.01 0.00 0.00 0.00 0.01 0.00
7.0: 0.04 0.00 0.00 0.00 0.02 0.01
7.2: 0.03 0.00 0.00 0.00 0.02 0.02
7.4: 0.03 0.00 0.00 0.00 0.02 0.01
7.6: 0.06 0.01 0.00 0.00 0.03 0.03
7.8: 0.04 0.00 0.00 0.00 0.03 0.01
8.0: 0.07 0.01 0.00 0.00 0.05 0.02
8.2: 0.06 0.01 0.00 0.00 0.03 0.03
8.4: 0.06 0.01 0.00 0.00 0.03 0.03
8.6: 0.11 0.02 0.00 0.00 0.06 0.04
8.8: 0.08 0.01 0.00 0.00 0.05 0.03
9.0: 0.06 0.01 0.00 0.00 0.03 0.03
9.2: 0.11 0.02 0.00 0.00 0.06 0.06
9.4: 0.10 0.02 0.00 0.00 0.04 0.05
9.6: 0.10 0.02 0.00 0.00 0.07 0.04
9.8: 0.10 0.02 0.00 0.00 0.05 0.05
10.0: 0.12 0.02 0.00 0.00 0.06 0.05
10.2: 0.13 0.02 0.00 0.00 0.06 0.07
10.4: 0.14 0.02 0.00 0.00 0.07 0.07
10.6: 0.17 0.03 0.00 0.00 0.10 0.08
10.8: 0.17 0.03 0.00 0.00 0.10 0.07
11.0: 0.19 0.03 0.00 0.00 0.10 0.09
11.2: 0.19 0.03 0.00 0.00 0.09 0.10
11.4: 0.22 0.03 0.00 0.00 0.12 0.10
11.6: 0.19 0.03 0.00 0.00 0.10 0.08
11.8: 0.26 0.04 0.00 0.00 0.13 0.13
12.0: 0.25 0.04 0.00 0.00 0.14 0.10
12.2: 0.25 0.04 0.00 0.00 0.14 0.11
12.4: 0.28 0.04 0.00 0.00 0.14 0.14
12.6: 0.30 0.04 0.00 0.00 0.15 0.15
12.8: 0.30 0.04 0.00 0.00 0.15 0.15
13.0: 0.30 0.04 0.00 0.00 0.16 0.14
13.2: 0.30 0.04 0.00 0.00 0.16 0.15
13.4: 0.32 0.04 0.00 0.00 0.16 0.15
13.6: 0.31 0.04 0.00 0.00 0.14 0.16
13.8: 0.31 0.04 0.00 0.00 0.16 0.15
14.0: 0.29 0.04 0.00 0.00 0.15 0.14

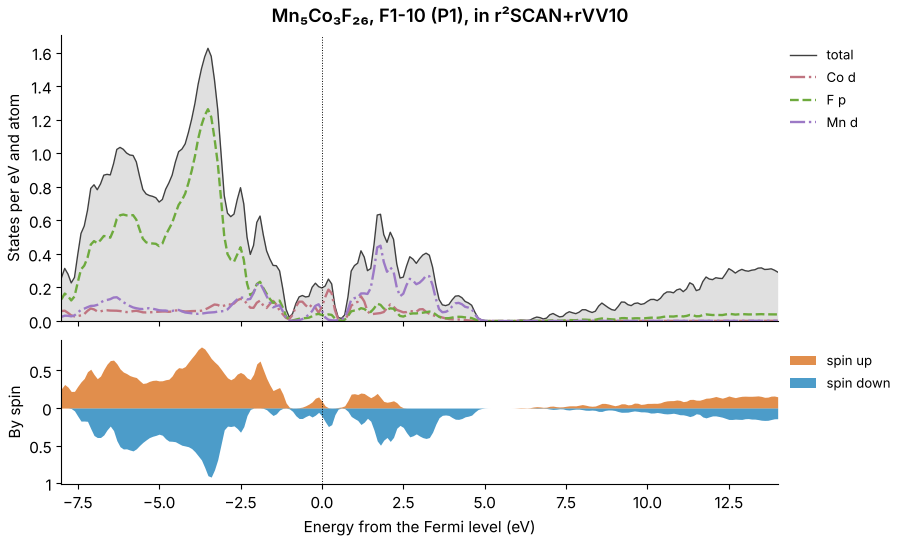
Density of states of F1-10, smeared by 0.1 eV. It is a metal. No bands along a path were calculated for this cell of 34 atoms.

F1-5, an ordering of polymorph F1, has 34 atoms in the cell that was calculated.
Relaxed:
P1; a 4.938, b 5.270, c 15.434, α 86.8, β 80.9, γ 90.0
Mn 0.327 0.680 0.251
Mn 0.831 0.180 0.250
Mn 0.068 0.121 0.780
Mn 0.728 0.201 0.483
Mn 0.561 0.621 0.779
Co 0.447 0.651 0.014
Co 0.213 0.701 0.489
Co 0.942 0.151 0.013
F 0.657 0.491 0.222
F 0.229 0.825 0.815
F 0.130 0.367 0.281
F 0.782 0.936 0.752
F 0.039 0.021 0.447
F 0.632 0.629 0.894
F 0.258 0.667 0.140
F 0.536 0.903 0.506
F 0.038 0.709 0.593
F 0.604 0.348 0.047
F 0.282 0.955 0.989
F 0.390 0.693 0.366
F 0.917 0.497 0.449
F 0.132 0.455 0.989
F 0.343 0.306 0.816
F 0.250 0.113 0.676
F 0.528 0.989 0.222
F 0.646 0.193 0.364
F 0.495 0.615 0.673
F 0.871 0.132 0.894
F 0.009 0.166 0.139
F 0.413 0.381 0.507
F 0.797 0.206 0.587
F 0.997 0.867 0.282
F 0.896 0.416 0.752
F 0.753 0.848 0.046
Mn has 6 F at 1.70–1.99 Å; Co has 6 F at 1.71–2.02 Å.
By those neighbours, the Mn polyhedra share corners with one another and form sheets; the Co polyhedra share corners with one another and form isolated groups and sheets. All the bonds between cations and anions together form sheets.
Volume 11.64 Å³/atom. Energy +18.6 meV/atom above DFT's lowest, where the learned potential had +0.4 above its own lowest of these.
On the final k-mesh, 7×6×3, the largest force is 0.035 eV/Å.
It is a metal, with 0.195 states per eV and atom at the Fermi level (0.049 up and 0.145 down), whose weight in the atoms' spheres is 62% Co d, 19% Mn d and 18% F p.
The net moment's size is 28.79 μB for the 34 atoms, with F 0.02 to 0.40, Mn 2.75 to 3.52 and Co 3.12 to 3.15 in the atoms' spheres.
The relaxation and the bands in r²SCAN+rVV10 took 18161 s on 60 CPU cores (AMD EPYC).

F1-7, an ordering of polymorph F1, has 34 atoms in the cell that was calculated.
Its relaxation, from the learned potential's structure, with the volume in Å³/atom, the pressure in GPa, the largest force in eV/Å and the energy in meV/atom above the last step's:
11.841 +0.78 0.557 +30.10
11.605 +1.27 0.571 +29.52
11.508 -0.49 0.724 +26.80
11.412 -2.69 1.226 +15.90
11.310 -2.62 1.194 +17.81
11.503 -3.37 1.073 +12.05
11.522 -2.43 0.987 +9.34
11.422 -2.14 0.917 +7.78
11.321 -1.64 0.593 +5.01
11.415 -1.09 0.540 +4.26
11.498 -0.81 0.248 +2.69
11.454 -0.29 0.280 +2.97
11.429 -0.19 0.234 +1.82
11.408 -0.11 0.305 +1.51
11.401 -0.09 0.333 +0.86
11.375 +0.46 1.063 +4.53
11.434 -0.04 0.168 +0.18
11.428 +0.10 0.103 +0.04
11.429 +0.06 0.026 0.00
Relaxed:
P1; a 4.890, b 5.236, c 15.390, α 93.1, β 99.0, γ 90.0
Mn 0.557 0.350 0.015
Mn 0.166 0.826 0.250
Mn 0.934 0.879 0.782
Mn 0.790 0.300 0.482
Mn 0.443 0.380 0.781
Co 0.665 0.324 0.249
Co 0.282 0.800 0.489
Co 0.057 0.851 0.015
F 0.318 0.524 0.219
F 0.781 0.180 0.819
F 0.874 0.654 0.279
F 0.225 0.060 0.754
F 0.946 0.002 0.447
F 0.367 0.366 0.901
F 0.739 0.336 0.126
F 0.500 0.118 0.510
F 0.973 0.291 0.586
F 0.403 0.651 0.045
F 0.707 0.047 0.985
F 0.591 0.312 0.369
F 0.069 0.481 0.445
F 0.845 0.523 0.984
F 0.652 0.700 0.820
F 0.747 0.891 0.678
F 0.455 0.996 0.218
F 0.346 0.810 0.364
F 0.510 0.390 0.676
F 0.132 0.865 0.895
F 0.983 0.839 0.138
F 0.626 0.602 0.509
F 0.206 0.788 0.593
F 0.014 0.129 0.278
F 0.097 0.577 0.755
F 0.267 0.179 0.046
Mn has 6 F at 1.70–1.98 Å; Co has 6 F at 1.71–2.00 Å.
By those neighbours, the Mn polyhedra share corners with one another and form isolated groups and sheets; no two Co share an anion. All the bonds between cations and anions together form sheets.

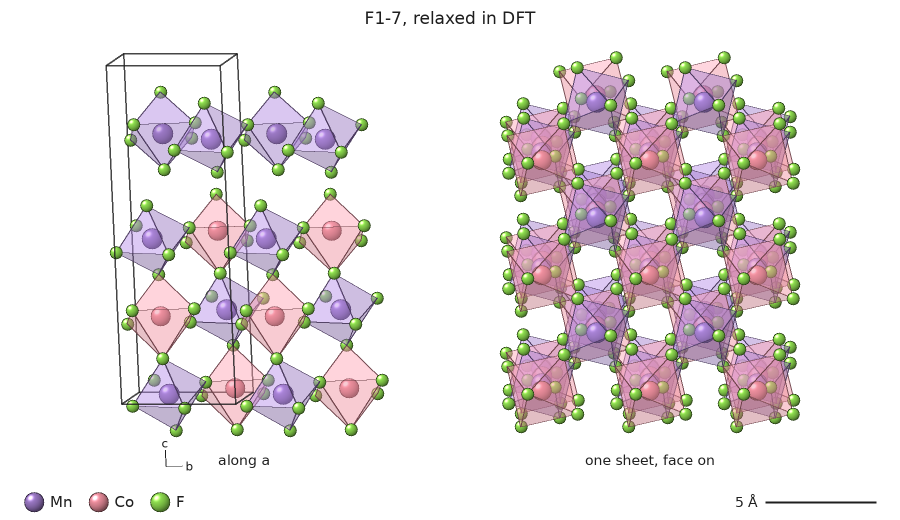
F1-7, relaxed in DFT, seen along a (left) and as one sheet, face on (right), with its conventional cell outlined. Polyhedra are drawn round Mn and Co.

Volume 11.43 Å³/atom. Energy 0.0 meV/atom above DFT's lowest, where the learned potential had +1.4 above its own lowest of these.
On the final k-mesh, 7×7×3, the largest force is 0.027 eV/Å.
The gap is 0.28 eV, and the smallest direct one 0.29 eV.
The valence top lies at k = (0.000, 0.429, 0.333) in the calculated cell's axes in the down spin, and is 90% Co d and 9% F p. Its inverse masses along x, y and z are 0.17, 0.15 and 0.01 per electron mass.
The conduction bottom lies at k = (0.429, 0.286, 0.000) in the calculated cell's axes in the down spin, and is 79% Co d, 17% F p and 3% Mn d. Its inverse masses along x, y and z are 0.02, 0.05 and 0.00 per electron mass.
The net moment's size is 26.00 μB for the 34 atoms, with F 0.03 to 0.41, Mn 2.76 to 3.56 and Co 2.68 to 3.15 in the atoms' spheres.
The relaxation and the bands in r²SCAN+rVV10 took 8552 s on 60 CPU cores (AMD EPYC), not counting earlier runs of it.
The density of states per eV and atom, smeared by 0.1 eV, against the energy in eV from the valence top. An orbital's share counts only what lies in the atoms' spheres. Energies with no states are left out. Columns: total, F p, Mn d, Co d, up, down.
-8.0: 0.26 0.13 0.04 0.04 0.26 0.00
-7.8: 0.35 0.19 0.05 0.03 0.33 0.01
-7.6: 0.55 0.33 0.08 0.03 0.38 0.17
-7.4: 0.60 0.37 0.08 0.03 0.36 0.25
-7.2: 0.70 0.41 0.10 0.04 0.43 0.27
-7.0: 0.98 0.57 0.15 0.06 0.54 0.44
-6.8: 0.83 0.48 0.13 0.04 0.51 0.32
-6.6: 0.90 0.52 0.13 0.05 0.62 0.27
-6.4: 1.01 0.60 0.15 0.05 0.62 0.39
-6.2: 1.12 0.70 0.13 0.05 0.54 0.58
-6.0: 1.01 0.66 0.09 0.04 0.40 0.61
-5.8: 0.77 0.52 0.06 0.03 0.28 0.50
-5.6: 0.66 0.43 0.06 0.03 0.24 0.42
-5.4: 0.58 0.37 0.05 0.03 0.23 0.35
-5.2: 0.74 0.48 0.06 0.04 0.37 0.37
-5.0: 0.83 0.54 0.06 0.05 0.46 0.36
-4.8: 0.92 0.63 0.06 0.05 0.49 0.44
-4.6: 0.93 0.65 0.05 0.04 0.47 0.46
-4.4: 1.02 0.74 0.05 0.04 0.52 0.50
-4.2: 1.15 0.86 0.05 0.05 0.64 0.51
-4.0: 1.34 1.04 0.04 0.05 0.75 0.59
-3.8: 1.56 1.24 0.04 0.04 0.81 0.75
-3.6: 1.50 1.19 0.04 0.04 0.59 0.91
-3.4: 1.16 0.91 0.05 0.04 0.45 0.72
-3.2: 0.78 0.54 0.07 0.07 0.48 0.30
-3.0: 0.69 0.43 0.10 0.08 0.42 0.27
-2.8: 0.75 0.43 0.16 0.07 0.45 0.30
-2.6: 0.85 0.48 0.18 0.09 0.50 0.35
-2.4: 0.34 0.17 0.09 0.05 0.27 0.07
-2.2: 0.20 0.08 0.08 0.03 0.20 0.00
-2.0: 0.39 0.14 0.16 0.06 0.39 0.00
-1.8: 0.57 0.18 0.16 0.20 0.57 0.00
-1.6: 0.60 0.18 0.14 0.24 0.58 0.02
-1.4: 0.42 0.11 0.06 0.23 0.33 0.09
-1.2: 0.35 0.09 0.02 0.22 0.32 0.04
-1.0: 0.05 0.01 0.00 0.03 0.05 0.00
-0.8: 0.01 0.00 0.01 0.00 0.01 0.00
-0.6: 0.04 0.01 0.03 0.00 0.04 0.00
-0.4: 0.08 0.02 0.05 0.01 0.07 0.01
-0.2: 0.28 0.02 0.03 0.21 0.03 0.25
0.0: 0.31 0.02 0.01 0.26 0.00 0.31
0.2: 0.15 0.02 0.00 0.11 0.00 0.15
0.4: 0.16 0.03 0.01 0.11 0.01 0.15
0.6: 0.09 0.02 0.05 0.00 0.08 0.00
0.8: 0.12 0.03 0.08 0.00 0.12 0.00
1.0: 0.25 0.06 0.16 0.01 0.23 0.03
1.2: 0.57 0.10 0.36 0.07 0.26 0.32
1.4: 0.67 0.10 0.46 0.06 0.17 0.50
1.6: 0.38 0.06 0.26 0.04 0.09 0.29
1.8: 0.43 0.06 0.27 0.07 0.09 0.34
2.0: 0.73 0.12 0.43 0.14 0.20 0.53
2.2: 0.51 0.08 0.29 0.11 0.07 0.44
2.4: 0.33 0.05 0.20 0.06 0.00 0.33
2.6: 0.26 0.04 0.17 0.03 0.00 0.26
2.8: 0.13 0.02 0.10 0.01 0.00 0.13
3.0: 0.31 0.04 0.23 0.02 0.00 0.31
3.2: 0.34 0.05 0.21 0.06 0.00 0.34
3.4: 0.21 0.03 0.08 0.09 0.00 0.21
3.6: 0.22 0.03 0.06 0.12 0.00 0.22
3.8: 0.21 0.04 0.07 0.10 0.00 0.21
4.0: 0.16 0.03 0.07 0.05 0.00 0.16
4.2: 0.09 0.02 0.06 0.01 0.00 0.09
4.4: 0.07 0.01 0.06 0.00 0.00 0.07
4.6: 0.05 0.01 0.04 0.00 0.00 0.05
4.8: 0.01 0.00 0.01 0.00 0.00 0.01
6.2: 0.01 0.00 0.00 0.00 0.01 0.00
6.4: 0.01 0.00 0.00 0.00 0.01 0.00
6.6: 0.01 0.00 0.00 0.00 0.01 0.01
6.8: 0.03 0.00 0.00 0.00 0.02 0.01
7.0: 0.03 0.00 0.00 0.00 0.03 0.01
7.2: 0.03 0.00 0.00 0.00 0.01 0.01
7.4: 0.05 0.01 0.00 0.00 0.02 0.03
7.6: 0.05 0.01 0.00 0.00 0.04 0.01
7.8: 0.05 0.01 0.00 0.00 0.03 0.02
8.0: 0.07 0.01 0.00 0.00 0.03 0.03
8.2: 0.09 0.01 0.00 0.00 0.05 0.04
8.4: 0.06 0.01 0.00 0.00 0.04 0.02
8.6: 0.10 0.02 0.00 0.00 0.06 0.05
8.8: 0.09 0.01 0.00 0.00 0.05 0.04
9.0: 0.10 0.02 0.00 0.00 0.06 0.04
9.2: 0.10 0.02 0.00 0.00 0.05 0.06
9.4: 0.10 0.02 0.00 0.00 0.05 0.05
9.6: 0.08 0.01 0.00 0.00 0.03 0.06
9.8: 0.08 0.01 0.00 0.00 0.04 0.05
10.0: 0.12 0.02 0.00 0.00 0.06 0.06
10.2: 0.14 0.02 0.00 0.00 0.09 0.05
10.4: 0.16 0.02 0.00 0.00 0.10 0.06
10.6: 0.17 0.03 0.00 0.00 0.09 0.08
10.8: 0.19 0.03 0.00 0.00 0.10 0.09
11.0: 0.18 0.03 0.00 0.00 0.10 0.08
11.2: 0.19 0.03 0.00 0.00 0.10 0.09
11.4: 0.22 0.03 0.00 0.00 0.11 0.11
11.6: 0.24 0.04 0.00 0.00 0.14 0.11
11.8: 0.23 0.03 0.00 0.00 0.13 0.10
12.0: 0.27 0.04 0.00 0.00 0.13 0.14
12.2: 0.25 0.04 0.00 0.00 0.12 0.13
12.4: 0.27 0.04 0.00 0.00 0.14 0.12
12.6: 0.28 0.04 0.00 0.00 0.15 0.13
12.8: 0.28 0.04 0.00 0.00 0.14 0.14
13.0: 0.30 0.04 0.00 0.00 0.14 0.15
13.2: 0.30 0.04 0.00 0.00 0.15 0.15
13.4: 0.30 0.04 0.00 0.00 0.16 0.14
13.6: 0.30 0.04 0.00 0.00 0.16 0.15
13.8: 0.31 0.04 0.00 0.00 0.16 0.15
14.0: 0.30 0.04 0.00 0.00 0.15 0.15

F1-SQS, a special quasirandom structure of polymorph F1, has 34 atoms in the cell that was calculated.
Relaxed:
P1; a 4.937, b 5.258, c 15.402, α 86.5, β 80.8, γ 90.0
Mn 0.584 0.323 0.750
Mn 0.088 0.823 0.750
Mn 0.204 0.799 0.515
Mn 0.693 0.298 0.516
Mn 0.339 0.383 0.219
Co 0.471 0.353 0.986
Co 0.845 0.883 0.223
Co 0.965 0.853 0.987
F 0.895 0.517 0.779
F 0.066 0.202 0.182
F 0.427 0.630 0.717
F 0.504 0.085 0.247
F 0.503 0.999 0.552
F 0.541 0.373 0.105
F 0.402 0.339 0.861
F 0.010 0.118 0.491
F 0.619 0.292 0.412
F 0.660 0.657 0.953
F 0.281 0.048 0.012
F 0.773 0.306 0.634
F 0.379 0.478 0.553
F 0.130 0.548 0.012
F 0.183 0.679 0.184
F 0.916 0.890 0.329
F 0.747 0.017 0.779
F 0.017 0.806 0.634
F 0.155 0.390 0.323
F 0.779 0.875 0.106
F 0.157 0.838 0.862
F 0.887 0.597 0.492
F 0.373 0.793 0.410
F 0.277 0.129 0.718
F 0.624 0.564 0.248
F 0.809 0.157 0.953
Mn has 6 F at 1.70–1.99 Å; Co has 6 F at 1.71–2.02 Å.
By those neighbours, the Mn polyhedra share corners with one another and form isolated groups and sheets; the Co polyhedra share corners with one another and form sheets. All the bonds between cations and anions together form sheets.
Volume 11.58 Å³/atom. Energy +20.8 meV/atom above DFT's lowest, where the learned potential had +0.6 above its own lowest of these.
On the final k-mesh, 7×6×3, the largest force is 0.018 eV/Å.
It is a metal, with 0.111 states per eV and atom at the Fermi level (0.055 up and 0.056 down), whose weight in the atoms' spheres is 44% Co d, 35% Mn d and 19% F p.
The net moment's size is 29.15 μB for the 34 atoms, with F 0.02 to 0.38, Mn 2.77 to 3.55 and Co 3.17 in the atoms' spheres.
The relaxation and the bands in r²SCAN+rVV10 took 11620 s on 60 CPU cores (Intel(R) Xeon(R) Processor).

F2-1, one ordering of polymorph F2, has 34 atoms in the cell that was calculated.
Its relaxation, from the learned potential's structure, with the volume in Å³/atom, the pressure in GPa, the largest force in eV/Å and the energy in meV/atom above the last step's:
12.012 +0.86 0.699 +15.30
11.774 +1.33 0.703 +14.96
11.785 -0.38 0.787 +12.03
11.914 -1.53 0.706 +7.07
11.824 -0.51 1.232 +7.62
11.714 -0.15 0.575 +2.71
11.714 -0.12 0.577 +2.73
11.481 +0.48 0.581 +3.16
11.675 +0.57 0.910 +3.23
11.719 -0.04 0.342 +1.09
11.714 -0.10 0.147 +0.19
11.699 +0.10 0.070 +0.05
11.714 +0.23 0.021 -0.02
11.763 -0.05 0.029 0.00
Relaxed:
P1; a 4.984, b 5.234, c 15.516, α 91.1, β 98.8, γ 90.3
Mn 0.423 0.645 0.749
Mn 0.546 0.640 0.988
Mn 0.923 0.144 0.750
Mn 0.790 0.199 0.517
Mn 0.149 0.156 0.221
Co 0.662 0.655 0.227
Co 0.297 0.699 0.512
Co 0.045 0.141 0.986
F 0.111 0.448 0.779
F 0.956 0.862 0.189
F 0.576 0.347 0.721
F 0.461 0.970 0.245
F 0.516 0.015 0.553
F 0.494 0.671 0.103
F 0.600 0.611 0.873
F 0.958 0.903 0.492
F 0.366 0.720 0.408
F 0.231 0.461 0.960
F 0.859 0.821 0.012
F 0.240 0.680 0.629
F 0.635 0.493 0.550
F 0.728 0.345 0.011
F 0.840 0.342 0.188
F 0.082 0.140 0.326
F 0.272 0.943 0.779
F 0.985 0.178 0.634
F 0.827 0.636 0.332
F 0.220 0.172 0.107
F 0.867 0.114 0.864
F 0.079 0.380 0.491
F 0.619 0.215 0.413
F 0.739 0.838 0.721
F 0.342 0.454 0.244
F 0.361 0.934 0.962
Mn has 6 F at 1.71–2.04 Å; Co has 6 F at 1.71–2.03 Å.
By those neighbours, the Mn polyhedra share corners with one another and form isolated groups and sheets; no two Co share an anion. All the bonds between cations and anions together form sheets.

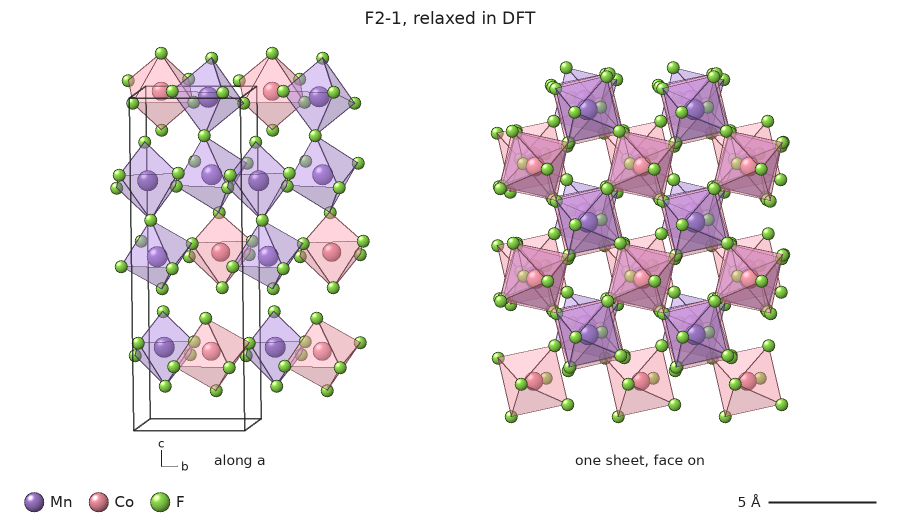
F2-1, relaxed in DFT, seen along a (left) and as one sheet, face on (right), with its conventional cell outlined. Polyhedra are drawn round Mn and Co.

Volume 11.76 Å³/atom. Energy +12.2 meV/atom above DFT's lowest, where the learned potential had +2.7 above its own lowest of these.
On the final k-mesh, 7×7×2, the largest force is 0.028 eV/Å.
The gap is 0.19 eV, and the smallest direct one 0.20 eV.
The valence top lies at k = (0.000, 0.429, 0.500) in the calculated cell's axes in the down spin, and is 90% Co d and 8% F p. Its inverse masses along x, y and z are 0.14, 0.20 and 0.00 per electron mass.
The conduction bottom lies at k = (0.000, 0.143, 0.500) in the calculated cell's axes in the down spin, and is 82% Co d and 15% F p. Its inverse masses along x, y and z are 0.04, 0.02 and 0.02 per electron mass.
The net moment's size is 28.00 μB for the 34 atoms, with F 0.03 to 0.40, Mn 2.76 to 3.70 and Co 2.72 to 3.17 in the atoms' spheres.
The relaxation and the bands in r²SCAN+rVV10 took 7634 s on 60 CPU cores (Intel(R) Xeon(R) Processor), not counting earlier runs of it.
The density of states per eV and atom, smeared by 0.1 eV, against the energy in eV from the valence top. An orbital's share counts only what lies in the atoms' spheres. Energies with no states are left out. Columns: total, F p, Mn d, Co d, up, down.
-8.0: 0.31 0.15 0.04 0.07 0.31 0.00
-7.8: 0.37 0.19 0.05 0.06 0.37 0.00
-7.6: 0.51 0.30 0.07 0.04 0.43 0.08
-7.4: 0.59 0.36 0.08 0.03 0.35 0.25
-7.2: 0.64 0.38 0.07 0.04 0.33 0.31
-7.0: 0.96 0.54 0.12 0.10 0.59 0.37
-6.8: 0.89 0.51 0.13 0.08 0.51 0.39
-6.6: 0.86 0.48 0.13 0.08 0.59 0.27
-6.4: 0.93 0.53 0.12 0.08 0.62 0.31
-6.2: 1.06 0.65 0.12 0.07 0.55 0.51
-6.0: 1.09 0.69 0.11 0.06 0.46 0.63
-5.8: 1.00 0.64 0.09 0.06 0.42 0.58
-5.6: 0.81 0.52 0.07 0.05 0.35 0.46
-5.4: 0.64 0.41 0.06 0.03 0.26 0.37
-5.2: 0.66 0.42 0.05 0.04 0.32 0.34
-5.0: 0.79 0.52 0.06 0.06 0.38 0.41
-4.8: 0.86 0.58 0.05 0.05 0.39 0.47
-4.6: 0.85 0.60 0.04 0.05 0.43 0.42
-4.4: 0.99 0.71 0.04 0.05 0.51 0.48
-4.2: 1.16 0.86 0.04 0.05 0.65 0.52
-4.0: 1.40 1.08 0.04 0.06 0.79 0.62
-3.8: 1.61 1.27 0.04 0.05 0.82 0.79
-3.6: 1.51 1.20 0.03 0.05 0.59 0.92
-3.4: 1.16 0.90 0.03 0.07 0.47 0.69
-3.2: 0.87 0.61 0.04 0.10 0.49 0.38
-3.0: 0.79 0.51 0.07 0.11 0.47 0.32
-2.8: 0.77 0.48 0.11 0.09 0.43 0.34
-2.6: 0.73 0.39 0.21 0.07 0.50 0.23
-2.4: 0.54 0.20 0.24 0.05 0.51 0.02
-2.2: 0.42 0.15 0.20 0.03 0.42 0.00
-2.0: 0.52 0.20 0.22 0.06 0.52 0.00
-1.8: 0.51 0.18 0.14 0.16 0.51 0.00
-1.6: 0.32 0.08 0.04 0.17 0.23 0.08
-1.4: 0.32 0.06 0.02 0.22 0.15 0.17
-1.2: 0.16 0.04 0.01 0.10 0.12 0.04
-1.0: 0.02 0.01 0.01 0.00 0.02 0.00
-0.8: 0.07 0.02 0.05 0.00 0.07 0.00
-0.6: 0.07 0.02 0.05 0.00 0.07 0.00
-0.4: 0.11 0.03 0.07 0.01 0.10 0.01
-0.2: 0.16 0.02 0.03 0.10 0.04 0.12
0.0: 0.18 0.01 0.00 0.14 0.00 0.17
0.2: 0.29 0.04 0.01 0.22 0.00 0.29
0.4: 0.32 0.06 0.03 0.21 0.04 0.28
0.6: 0.09 0.02 0.05 0.01 0.08 0.01
0.8: 0.06 0.02 0.04 0.00 0.06 0.00
1.0: 0.21 0.05 0.13 0.02 0.18 0.03
1.2: 0.48 0.10 0.26 0.08 0.29 0.19
1.4: 0.54 0.09 0.33 0.09 0.18 0.36
1.6: 0.48 0.07 0.30 0.07 0.08 0.40
1.8: 0.62 0.11 0.39 0.08 0.17 0.45
2.0: 0.51 0.08 0.28 0.12 0.09 0.42
2.2: 0.25 0.03 0.13 0.08 0.00 0.25
2.4: 0.32 0.03 0.22 0.04 0.00 0.32
2.6: 0.38 0.03 0.30 0.02 0.00 0.38
2.8: 0.32 0.04 0.25 0.01 0.00 0.32
3.0: 0.37 0.05 0.26 0.04 0.00 0.37
3.2: 0.25 0.04 0.15 0.04 0.00 0.25
3.4: 0.20 0.03 0.12 0.04 0.00 0.20
3.6: 0.22 0.03 0.12 0.05 0.00 0.22
3.8: 0.17 0.03 0.09 0.04 0.00 0.17
4.0: 0.08 0.01 0.04 0.02 0.00 0.08
4.2: 0.09 0.01 0.07 0.01 0.00 0.09
4.4: 0.11 0.02 0.08 0.00 0.00 0.11
4.6: 0.06 0.01 0.05 0.00 0.00 0.06
4.8: 0.02 0.00 0.01 0.00 0.00 0.02
6.0: 0.01 0.00 0.00 0.00 0.01 0.00
6.2: 0.01 0.00 0.00 0.00 0.01 0.00
6.4: 0.01 0.00 0.00 0.00 0.01 0.00
6.6: 0.02 0.00 0.00 0.00 0.01 0.01
6.8: 0.04 0.00 0.00 0.00 0.03 0.01
7.0: 0.02 0.00 0.00 0.00 0.02 0.01
7.2: 0.04 0.00 0.00 0.00 0.02 0.02
7.4: 0.06 0.01 0.00 0.00 0.04 0.03
7.6: 0.05 0.01 0.00 0.00 0.04 0.01
7.8: 0.05 0.00 0.00 0.00 0.02 0.03
8.0: 0.09 0.01 0.00 0.00 0.05 0.04
8.2: 0.08 0.01 0.00 0.00 0.05 0.03
8.4: 0.07 0.01 0.00 0.00 0.04 0.02
8.6: 0.12 0.02 0.00 0.00 0.06 0.05
8.8: 0.08 0.01 0.00 0.00 0.04 0.04
9.0: 0.11 0.02 0.00 0.00 0.06 0.05
9.2: 0.13 0.02 0.00 0.00 0.07 0.06
9.4: 0.10 0.02 0.00 0.00 0.05 0.05
9.6: 0.11 0.02 0.00 0.00 0.05 0.06
9.8: 0.12 0.02 0.00 0.00 0.06 0.06
10.0: 0.16 0.03 0.00 0.00 0.08 0.09
10.2: 0.16 0.02 0.00 0.00 0.09 0.07
10.4: 0.17 0.03 0.00 0.00 0.09 0.07
10.6: 0.18 0.03 0.00 0.00 0.10 0.08
10.8: 0.20 0.03 0.00 0.00 0.11 0.09
11.0: 0.21 0.03 0.00 0.00 0.11 0.09
11.2: 0.21 0.03 0.00 0.00 0.12 0.10
11.4: 0.25 0.04 0.00 0.00 0.13 0.13
11.6: 0.25 0.04 0.00 0.00 0.14 0.11
11.8: 0.26 0.04 0.00 0.00 0.14 0.11
12.0: 0.25 0.03 0.00 0.00 0.13 0.12
12.2: 0.29 0.04 0.00 0.00 0.15 0.14
12.4: 0.30 0.04 0.00 0.00 0.16 0.13
12.6: 0.29 0.04 0.00 0.00 0.15 0.14
12.8: 0.30 0.04 0.00 0.00 0.15 0.15
13.0: 0.32 0.04 0.00 0.00 0.16 0.16
13.2: 0.31 0.04 0.00 0.00 0.16 0.15
13.4: 0.30 0.04 0.00 0.00 0.15 0.16
13.6: 0.30 0.04 0.00 0.00 0.15 0.15
13.8: 0.31 0.04 0.00 0.00 0.16 0.15
14.0: 0.29 0.04 0.00 0.00 0.16 0.13

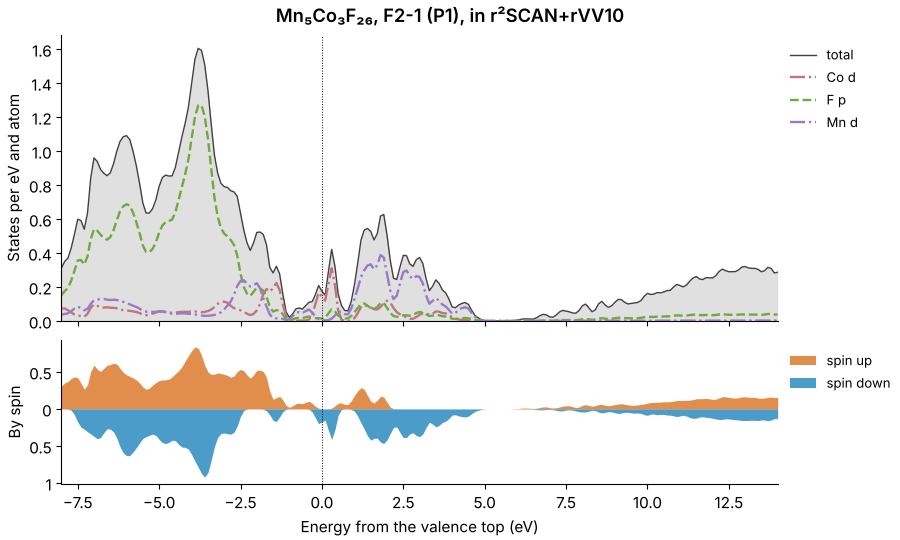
Density of states of F2-1, smeared by 0.1 eV. The gap on the k-mesh is 0.19 eV. The valence top has most weight on Co d, and the conduction bottom on Co d. No bands along a path were calculated for this cell of 34 atoms.

F2-14, an ordering of polymorph F2, has 34 atoms in the cell that was calculated.
Its relaxation, from the learned potential's structure, with the volume in Å³/atom, the pressure in GPa, the largest force in eV/Å and the energy in meV/atom above the last step's:
12.028 +0.63 0.678 +30.26
11.789 +1.04 0.705 +29.90
11.741 -0.69 1.104 +25.17
11.670 -2.63 1.175 +13.25
11.625 -2.15 1.029 +13.33
11.728 -2.59 0.702 +5.13
11.670 -1.26 0.928 +4.87
11.654 -1.13 0.358 +2.07
11.654 -1.13 0.357 +2.06
11.888 -1.88 0.366 +2.49
11.557 +0.85 2.142 +10.08
11.668 -0.66 0.348 +0.99
11.634 +0.50 0.222 +0.42
11.651 +0.35 0.044 +0.03
11.746 -0.46 0.077 +0.15
11.704 -0.20 0.013 +0.05
11.656 +0.02 0.022 0.00
Relaxed:
P1; a 4.953, b 5.232, c 15.492, α 89.4, β 80.8, γ 90.0
Mn 0.577 0.356 0.750
Mn 0.345 0.343 0.222
Mn 0.203 0.809 0.518
Mn 0.854 0.845 0.222
Mn 0.967 0.851 0.986
Co 0.467 0.350 0.986
Co 0.077 0.855 0.750
Co 0.695 0.307 0.512
F 0.865 0.533 0.778
F 0.065 0.157 0.187
F 0.421 0.655 0.723
F 0.514 0.046 0.246
F 0.479 0.996 0.553
F 0.530 0.321 0.107
F 0.406 0.380 0.862
F 0.035 0.106 0.493
F 0.627 0.285 0.408
F 0.808 0.556 0.960
F 0.124 0.147 0.012
F 0.750 0.330 0.636
F 0.363 0.516 0.552
F 0.255 0.671 0.013
F 0.185 0.639 0.188
F 0.911 0.862 0.328
F 0.734 0.059 0.777
F 0.010 0.831 0.631
F 0.170 0.365 0.326
F 0.791 0.821 0.102
F 0.136 0.879 0.874
F 0.916 0.621 0.492
F 0.379 0.789 0.414
F 0.288 0.179 0.722
F 0.636 0.530 0.246
F 0.678 0.029 0.959
Mn has 6 F at 1.70–1.97 Å; Co has 6 F at 1.71–2.00 Å.
By those neighbours, the Mn polyhedra share corners with one another and form isolated groups and sheets; no two Co share an anion. All the bonds between cations and anions together form sheets.

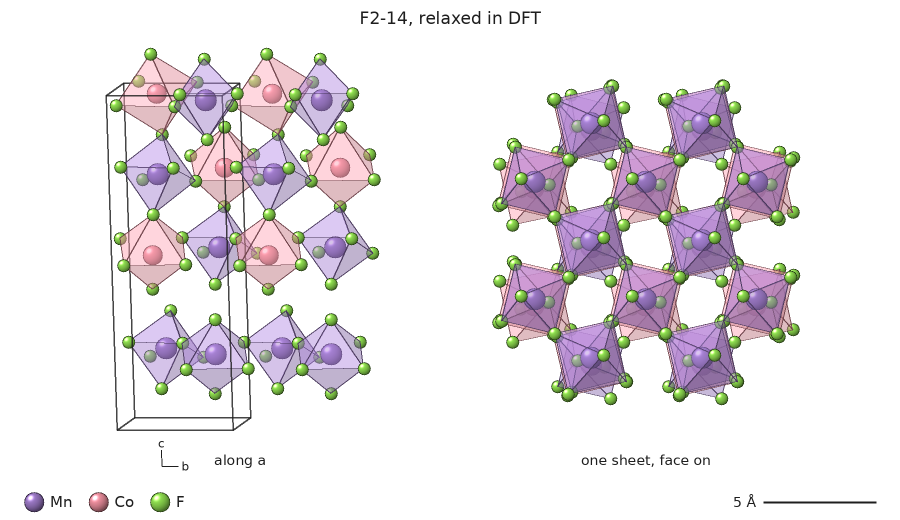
F2-14, relaxed in DFT, seen along a (left) and as one sheet, face on (right), with its conventional cell outlined. Polyhedra are drawn round Mn and Co.

Volume 11.66 Å³/atom. Energy +3.6 meV/atom above DFT's lowest, where the learned potential had +4.6 above its own lowest of these.
On the final k-mesh, 7×7×2, the largest force is 0.021 eV/Å.
The gap is 0.29 eV, and the smallest direct one 0.30 eV.
The valence top lies at k = (0.000, 0.429, 0.000) in the calculated cell's axes in the down spin, and is 90% Co d and 9% F p. Its inverse masses along x, y and z are 0.13, 0.15 and 0.01 per electron mass.
The conduction bottom lies at k = (0.286, 0.143, 0.500) in the calculated cell's axes in the down spin, and is 80% Co d and 17% F p. Its inverse masses along x, y and z are 0.01, 0.03 and 0.01 per electron mass.
The net moment's size is 26.00 μB for the 34 atoms, with F 0.03 to 0.41, Mn 2.76 to 3.54 and Co 2.68 to 3.15 in the atoms' spheres.
The relaxation and the bands in r²SCAN+rVV10 took 13360 s on 60 CPU cores (AMD EPYC), not counting earlier runs of it.
The bands nearest the valence top, in eV from it, for the up spin:
Γ: -1.60 -1.59 -1.55 -1.42 -1.37 -1.25 -1.16 -0.82 0.59 1.01 1.21 1.50 1.57 1.58 1.80 1.89
X: -1.60 -1.59 -1.51 -1.26 -1.25 -1.17 -1.16 -0.18 0.71 0.96 0.97 0.99 1.00 1.10 1.70 1.85
Y: -1.60 -1.55 -1.52 -1.26 -1.22 -1.14 -1.11 -0.12 0.68 0.95 1.03 1.06 1.07 1.19 1.62 1.85
Z: -1.61 -1.58 -1.55 -1.42 -1.37 -1.26 -1.17 -0.82 0.58 1.04 1.19 1.50 1.57 1.58 1.80 1.89
R_2: -1.63 -1.61 -1.58 -1.39 -1.36 -1.27 -1.26 -0.46 0.34 0.83 0.85 1.08 1.17 1.34 2.00 2.08
T_2: -1.61 -1.56 -1.52 -1.26 -1.22 -1.14 -1.11 -0.12 0.68 0.95 1.03 1.06 1.07 1.19 1.62 1.83
U_2: -1.60 -1.57 -1.52 -1.26 -1.26 -1.17 -1.17 -0.18 0.71 0.96 0.96 0.99 1.00 1.10 1.70 1.85
V_2: -1.62 -1.60 -1.58 -1.39 -1.36 -1.27 -1.26 -0.46 0.34 0.83 0.85 1.07 1.17 1.35 2.01 2.09
0.2 of the way from Γ to X: -1.60 -1.59 -1.55 -1.42 -1.38 -1.25 -1.17 -0.79 0.60 1.02 1.23 1.47 1.52 1.54 1.75 1.89
0.4 of the way from Γ to X: -1.61 -1.59 -1.55 -1.43 -1.39 -1.25 -1.16 -0.69 0.63 1.02 1.30 1.37 1.39 1.41 1.59 1.89
0.6 of the way from Γ to X: -1.61 -1.58 -1.53 -1.40 -1.37 -1.24 -1.16 -0.51 0.67 1.01 1.20 1.22 1.25 1.29 1.50 1.89
0.8 of the way from Γ to X: -1.60 -1.58 -1.51 -1.30 -1.30 -1.20 -1.16 -0.29 0.70 0.99 1.04 1.06 1.08 1.14 1.61 1.89
0.2 of the way from Y to Γ: -1.60 -1.55 -1.52 -1.28 -1.25 -1.18 -1.15 -0.24 0.67 0.96 1.09 1.12 1.17 1.22 1.54 1.86
0.4 of the way from Y to Γ: -1.61 -1.56 -1.53 -1.37 -1.34 -1.25 -1.16 -0.46 0.65 0.99 1.24 1.27 1.30 1.39 1.42 1.87
0.6 of the way from Y to Γ: -1.61 -1.59 -1.54 -1.43 -1.38 -1.26 -1.16 -0.66 0.62 1.01 1.30 1.40 1.41 1.43 1.60 1.88
0.8 of the way from Y to Γ: -1.61 -1.59 -1.55 -1.42 -1.38 -1.26 -1.17 -0.78 0.60 1.02 1.23 1.47 1.53 1.54 1.75 1.88
0.2 of the way from Γ to Z: -1.60 -1.59 -1.55 -1.42 -1.37 -1.25 -1.17 -0.82 0.59 1.02 1.21 1.50 1.57 1.58 1.80 1.89
0.4 of the way from Γ to Z: -1.61 -1.58 -1.55 -1.42 -1.37 -1.25 -1.17 -0.82 0.59 1.02 1.20 1.50 1.57 1.58 1.80 1.89
0.6 of the way from Γ to Z: -1.61 -1.58 -1.55 -1.42 -1.37 -1.26 -1.17 -0.82 0.59 1.03 1.19 1.50 1.57 1.58 1.80 1.89
0.8 of the way from Γ to Z: -1.61 -1.58 -1.55 -1.42 -1.37 -1.26 -1.17 -0.82 0.58 1.04 1.19 1.50 1.57 1.58 1.80 1.89
0.2 of the way from R_2 to Γ: -1.63 -1.60 -1.56 -1.38 -1.37 -1.27 -1.23 -0.43 0.42 0.82 0.87 1.08 1.15 1.31 1.98 2.00
0.4 of the way from R_2 to Γ: -1.62 -1.57 -1.54 -1.39 -1.34 -1.26 -1.15 -0.44 0.65 0.89 0.93 1.10 1.17 1.28 1.76 1.94
0.6 of the way from R_2 to Γ: -1.61 -1.56 -1.54 -1.41 -1.37 -1.25 -1.15 -0.58 0.66 0.97 1.24 1.28 1.30 1.34 1.53 1.90
0.8 of the way from R_2 to Γ: -1.61 -1.59 -1.55 -1.42 -1.39 -1.26 -1.16 -0.76 0.61 1.02 1.25 1.44 1.48 1.50 1.69 1.89
0.2 of the way from Γ to T_2: -1.61 -1.59 -1.55 -1.42 -1.38 -1.26 -1.16 -0.78 0.60 1.02 1.23 1.47 1.53 1.54 1.75 1.88
0.4 of the way from Γ to T_2: -1.61 -1.59 -1.54 -1.43 -1.38 -1.26 -1.16 -0.66 0.62 1.01 1.30 1.40 1.41 1.43 1.60 1.88
0.6 of the way from Γ to T_2: -1.61 -1.57 -1.53 -1.37 -1.34 -1.25 -1.16 -0.46 0.65 0.99 1.24 1.27 1.30 1.39 1.42 1.87
0.8 of the way from Γ to T_2: -1.60 -1.56 -1.53 -1.28 -1.25 -1.18 -1.15 -0.24 0.67 0.97 1.09 1.12 1.17 1.22 1.54 1.85
0.2 of the way from U_2 to Γ: -1.60 -1.57 -1.52 -1.30 -1.30 -1.20 -1.17 -0.29 0.70 0.99 1.04 1.06 1.08 1.15 1.60 1.89
0.4 of the way from U_2 to Γ: -1.60 -1.58 -1.54 -1.40 -1.37 -1.24 -1.17 -0.51 0.67 1.01 1.20 1.23 1.25 1.29 1.49 1.89
0.6 of the way from U_2 to Γ: -1.60 -1.59 -1.55 -1.43 -1.39 -1.25 -1.17 -0.69 0.63 1.02 1.29 1.37 1.39 1.41 1.59 1.89
0.8 of the way from U_2 to Γ: -1.60 -1.59 -1.55 -1.43 -1.38 -1.25 -1.17 -0.79 0.60 1.02 1.23 1.47 1.52 1.54 1.75 1.89
0.2 of the way from Γ to V_2: -1.60 -1.58 -1.56 -1.43 -1.38 -1.25 -1.17 -0.76 0.61 1.02 1.25 1.44 1.48 1.50 1.69 1.89
0.4 of the way from Γ to V_2: -1.60 -1.57 -1.52 -1.43 -1.35 -1.23 -1.16 -0.59 0.66 0.97 1.24 1.27 1.30 1.34 1.53 1.91
0.6 of the way from Γ to V_2: -1.61 -1.57 -1.52 -1.40 -1.32 -1.25 -1.16 -0.44 0.65 0.89 0.92 1.09 1.18 1.28 1.77 1.94
0.8 of the way from Γ to V_2: -1.62 -1.58 -1.56 -1.40 -1.35 -1.27 -1.24 -0.43 0.42 0.82 0.88 1.07 1.15 1.32 1.99 2.01
The bands nearest the valence top, in eV from it, for the down spin:
Γ: -2.72 -2.60 -2.53 -1.63 -0.25 -0.23 -0.20 -0.07 0.22 0.25 1.15 1.18 1.20 1.27 1.33 1.37
X: -2.64 -2.60 -2.54 -1.39 -0.06 -0.05 0.00 0.01 0.22 0.23 1.28 1.33 1.36 1.45 1.49 1.54
Y: -2.68 -2.63 -2.56 -1.46 -0.07 -0.05 -0.03 -0.01 0.22 0.22 1.26 1.33 1.35 1.42 1.45 1.48
Z: -2.72 -2.60 -2.54 -1.63 -0.25 -0.23 -0.19 -0.08 0.22 0.25 1.15 1.18 1.21 1.27 1.33 1.37
R_2: -2.78 -2.75 -2.65 -1.38 -0.15 -0.14 -0.08 -0.07 0.23 0.23 0.98 1.18 1.25 1.37 1.42 1.50
T_2: -2.68 -2.63 -2.56 -1.46 -0.07 -0.05 -0.03 -0.01 0.22 0.22 1.26 1.33 1.35 1.42 1.45 1.48
U_2: -2.64 -2.60 -2.54 -1.39 -0.06 -0.05 0.00 0.01 0.22 0.23 1.28 1.33 1.36 1.45 1.49 1.54
V_2: -2.78 -2.75 -2.65 -1.38 -0.15 -0.14 -0.08 -0.07 0.23 0.23 0.98 1.18 1.26 1.37 1.42 1.50
0.2 of the way from Γ to X: -2.72 -2.60 -2.53 -1.60 -0.23 -0.20 -0.18 -0.07 0.22 0.25 1.18 1.20 1.24 1.29 1.34 1.38
0.4 of the way from Γ to X: -2.72 -2.58 -2.53 -1.53 -0.17 -0.15 -0.15 -0.05 0.21 0.25 1.21 1.25 1.33 1.35 1.38 1.41
0.6 of the way from Γ to X: -2.70 -2.57 -2.54 -1.46 -0.12 -0.09 -0.09 -0.03 0.22 0.24 1.25 1.29 1.34 1.43 1.46 1.49
0.8 of the way from Γ to X: -2.67 -2.58 -2.54 -1.41 -0.08 -0.06 -0.03 0.00 0.22 0.24 1.28 1.33 1.34 1.45 1.48 1.52
0.2 of the way from Y to Γ: -2.68 -2.63 -2.56 -1.48 -0.09 -0.05 -0.05 -0.03 0.22 0.22 1.26 1.32 1.34 1.41 1.45 1.49
0.4 of the way from Y to Γ: -2.68 -2.62 -2.56 -1.52 -0.12 -0.10 -0.09 -0.05 0.22 0.23 1.24 1.29 1.34 1.38 1.43 1.49
0.6 of the way from Y to Γ: -2.69 -2.59 -2.56 -1.57 -0.17 -0.16 -0.15 -0.06 0.22 0.24 1.21 1.24 1.33 1.35 1.36 1.39
0.8 of the way from Y to Γ: -2.71 -2.59 -2.54 -1.61 -0.23 -0.21 -0.18 -0.07 0.22 0.24 1.18 1.21 1.22 1.29 1.34 1.37
0.2 of the way from Γ to Z: -2.72 -2.60 -2.53 -1.63 -0.25 -0.23 -0.20 -0.07 0.22 0.25 1.15 1.18 1.20 1.27 1.33 1.37
0.4 of the way from Γ to Z: -2.72 -2.60 -2.54 -1.63 -0.25 -0.23 -0.20 -0.07 0.22 0.25 1.15 1.18 1.21 1.27 1.33 1.37
0.6 of the way from Γ to Z: -2.72 -2.60 -2.54 -1.63 -0.25 -0.23 -0.19 -0.08 0.22 0.25 1.15 1.18 1.21 1.27 1.33 1.37
0.8 of the way from Γ to Z: -2.72 -2.60 -2.54 -1.63 -0.25 -0.23 -0.19 -0.08 0.22 0.25 1.15 1.18 1.21 1.27 1.33 1.37
0.2 of the way from R_2 to Γ: -2.75 -2.72 -2.62 -1.39 -0.14 -0.12 -0.07 -0.05 0.22 0.24 1.03 1.20 1.29 1.40 1.42 1.49
0.4 of the way from R_2 to Γ: -2.72 -2.65 -2.58 -1.43 -0.13 -0.09 -0.07 -0.04 0.21 0.25 1.12 1.25 1.33 1.42 1.43 1.46
0.6 of the way from R_2 to Γ: -2.73 -2.59 -2.55 -1.51 -0.15 -0.13 -0.09 -0.05 0.21 0.25 1.17 1.26 1.34 1.36 1.40 1.48
0.8 of the way from R_2 to Γ: -2.73 -2.59 -2.54 -1.59 -0.21 -0.19 -0.17 -0.07 0.21 0.25 1.19 1.20 1.28 1.30 1.36 1.38
0.2 of the way from Γ to T_2: -2.71 -2.60 -2.54 -1.61 -0.23 -0.21 -0.18 -0.07 0.22 0.24 1.18 1.21 1.22 1.29 1.34 1.37
0.4 of the way from Γ to T_2: -2.70 -2.59 -2.56 -1.57 -0.17 -0.16 -0.15 -0.06 0.22 0.24 1.21 1.25 1.33 1.35 1.36 1.39
0.6 of the way from Γ to T_2: -2.68 -2.62 -2.56 -1.52 -0.12 -0.10 -0.09 -0.05 0.22 0.23 1.24 1.29 1.35 1.38 1.43 1.49
0.8 of the way from Γ to T_2: -2.68 -2.63 -2.56 -1.48 -0.09 -0.05 -0.05 -0.03 0.22 0.22 1.25 1.33 1.35 1.41 1.45 1.49
0.2 of the way from U_2 to Γ: -2.67 -2.58 -2.55 -1.41 -0.08 -0.06 -0.03 0.00 0.22 0.24 1.28 1.33 1.34 1.45 1.48 1.52
0.4 of the way from U_2 to Γ: -2.70 -2.57 -2.54 -1.46 -0.12 -0.09 -0.09 -0.03 0.22 0.24 1.25 1.29 1.34 1.43 1.46 1.49
0.6 of the way from U_2 to Γ: -2.72 -2.58 -2.53 -1.53 -0.17 -0.15 -0.15 -0.05 0.21 0.25 1.22 1.24 1.33 1.35 1.38 1.41
0.8 of the way from U_2 to Γ: -2.72 -2.60 -2.53 -1.60 -0.23 -0.20 -0.18 -0.07 0.22 0.25 1.18 1.20 1.24 1.29 1.34 1.38
0.2 of the way from Γ to V_2: -2.71 -2.60 -2.54 -1.58 -0.21 -0.19 -0.17 -0.07 0.22 0.24 1.16 1.21 1.29 1.30 1.35 1.39
0.4 of the way from Γ to V_2: -2.69 -2.61 -2.57 -1.48 -0.15 -0.13 -0.09 -0.05 0.22 0.24 1.15 1.26 1.32 1.38 1.42 1.44
0.6 of the way from Γ to V_2: -2.69 -2.65 -2.62 -1.41 -0.13 -0.09 -0.07 -0.03 0.22 0.24 1.11 1.25 1.33 1.38 1.44 1.46
0.8 of the way from Γ to V_2: -2.73 -2.72 -2.64 -1.38 -0.14 -0.12 -0.07 -0.05 0.22 0.24 1.03 1.21 1.28 1.38 1.44 1.49
The density of states per eV and atom, smeared by 0.1 eV, against the energy in eV from the valence top. An orbital's share counts only what lies in the atoms' spheres. Energies with no states are left out. Columns: total, F p, Mn d, Co d, up, down.
-8.0: 0.26 0.14 0.04 0.04 0.26 0.00
-7.8: 0.37 0.21 0.06 0.03 0.34 0.02
-7.6: 0.60 0.36 0.09 0.03 0.40 0.20
-7.4: 0.56 0.34 0.07 0.02 0.30 0.25
-7.2: 0.73 0.43 0.10 0.05 0.45 0.29
-7.0: 0.95 0.55 0.15 0.07 0.52 0.43
-6.8: 0.84 0.49 0.14 0.05 0.53 0.31
-6.6: 0.90 0.53 0.14 0.06 0.64 0.26
-6.4: 1.04 0.62 0.16 0.05 0.66 0.38
-6.2: 1.11 0.69 0.13 0.04 0.52 0.58
-6.0: 0.98 0.65 0.08 0.04 0.37 0.61
-5.8: 0.80 0.53 0.06 0.03 0.27 0.53
-5.6: 0.60 0.39 0.05 0.02 0.20 0.40
-5.4: 0.59 0.38 0.05 0.03 0.23 0.36
-5.2: 0.75 0.49 0.07 0.04 0.41 0.35
-5.0: 0.84 0.55 0.06 0.05 0.47 0.37
-4.8: 0.88 0.60 0.06 0.05 0.44 0.44
-4.6: 0.93 0.66 0.06 0.05 0.48 0.45
-4.4: 1.02 0.74 0.05 0.05 0.55 0.46
-4.2: 1.16 0.87 0.04 0.05 0.63 0.52
-4.0: 1.37 1.06 0.04 0.05 0.74 0.63
-3.8: 1.61 1.28 0.04 0.04 0.82 0.79
-3.6: 1.48 1.19 0.04 0.04 0.59 0.89
-3.4: 1.14 0.89 0.05 0.04 0.46 0.68
-3.2: 0.78 0.55 0.07 0.07 0.47 0.31
-3.0: 0.63 0.39 0.09 0.07 0.38 0.25
-2.8: 0.79 0.47 0.16 0.07 0.45 0.34
-2.6: 0.85 0.46 0.20 0.10 0.54 0.31
-2.4: 0.30 0.14 0.09 0.05 0.26 0.04
-2.2: 0.19 0.07 0.08 0.03 0.19 0.00
-2.0: 0.42 0.15 0.17 0.07 0.42 0.00
-1.8: 0.54 0.17 0.16 0.18 0.54 0.00
-1.6: 0.63 0.18 0.14 0.27 0.58 0.05
-1.4: 0.42 0.10 0.05 0.25 0.33 0.09
-1.2: 0.30 0.08 0.02 0.19 0.29 0.01
-1.0: 0.04 0.01 0.00 0.02 0.04 0.00
-0.8: 0.02 0.00 0.01 0.00 0.02 0.00
-0.6: 0.04 0.01 0.03 0.00 0.04 0.00
-0.4: 0.07 0.01 0.04 0.01 0.06 0.01
-0.2: 0.28 0.02 0.03 0.21 0.03 0.25
0.0: 0.33 0.02 0.01 0.27 0.00 0.33
0.2: 0.24 0.04 0.01 0.18 0.00 0.24
0.4: 0.08 0.01 0.02 0.04 0.02 0.05
0.6: 0.09 0.02 0.06 0.00 0.09 0.00
0.8: 0.12 0.03 0.08 0.00 0.12 0.00
1.0: 0.27 0.07 0.16 0.02 0.23 0.04
1.2: 0.53 0.10 0.32 0.07 0.25 0.28
1.4: 0.68 0.10 0.48 0.06 0.16 0.52
1.6: 0.41 0.06 0.29 0.04 0.08 0.33
1.8: 0.51 0.07 0.32 0.09 0.12 0.39
2.0: 0.67 0.11 0.39 0.13 0.18 0.50
2.2: 0.49 0.07 0.28 0.10 0.06 0.43
2.4: 0.30 0.04 0.19 0.05 0.00 0.30
2.6: 0.25 0.04 0.17 0.02 0.00 0.25
2.8: 0.16 0.02 0.12 0.01 0.00 0.16
3.0: 0.34 0.04 0.25 0.03 0.00 0.34
3.2: 0.32 0.04 0.19 0.06 0.00 0.32
3.4: 0.14 0.02 0.06 0.05 0.00 0.14
3.6: 0.24 0.03 0.06 0.13 0.00 0.24
3.8: 0.19 0.03 0.06 0.09 0.00 0.19
4.0: 0.16 0.03 0.07 0.06 0.00 0.16
4.2: 0.10 0.02 0.06 0.02 0.00 0.10
4.4: 0.07 0.01 0.05 0.00 0.00 0.07
4.6: 0.05 0.01 0.04 0.00 0.00 0.05
4.8: 0.01 0.00 0.01 0.00 0.00 0.01
6.2: 0.01 0.00 0.00 0.00 0.01 0.00
6.4: 0.02 0.00 0.00 0.00 0.01 0.00
6.6: 0.03 0.00 0.00 0.00 0.02 0.01
6.8: 0.03 0.00 0.00 0.00 0.01 0.02
7.0: 0.03 0.00 0.00 0.00 0.01 0.01
7.2: 0.04 0.00 0.00 0.00 0.03 0.01
7.4: 0.05 0.00 0.00 0.00 0.03 0.01
7.6: 0.07 0.01 0.00 0.00 0.04 0.02
7.8: 0.06 0.01 0.00 0.00 0.02 0.03
8.0: 0.08 0.01 0.00 0.00 0.03 0.05
8.2: 0.08 0.01 0.00 0.00 0.05 0.02
8.4: 0.07 0.01 0.00 0.00 0.05 0.02
8.6: 0.09 0.01 0.00 0.00 0.05 0.04
8.8: 0.13 0.02 0.00 0.00 0.07 0.06
9.0: 0.09 0.01 0.00 0.00 0.05 0.04
9.2: 0.11 0.02 0.00 0.00 0.06 0.05
9.4: 0.09 0.01 0.00 0.00 0.03 0.07
9.6: 0.10 0.01 0.00 0.00 0.06 0.04
9.8: 0.12 0.02 0.00 0.00 0.07 0.05
10.0: 0.14 0.02 0.00 0.00 0.06 0.08
10.2: 0.17 0.03 0.00 0.00 0.10 0.06
10.4: 0.16 0.02 0.00 0.00 0.09 0.07
10.6: 0.19 0.03 0.00 0.00 0.08 0.11
10.8: 0.19 0.03 0.00 0.00 0.12 0.08
11.0: 0.20 0.03 0.00 0.00 0.13 0.08
11.2: 0.22 0.03 0.00 0.00 0.09 0.12
11.4: 0.24 0.03 0.00 0.00 0.11 0.13
11.6: 0.25 0.03 0.00 0.00 0.15 0.10
11.8: 0.23 0.03 0.00 0.00 0.12 0.11
12.0: 0.27 0.04 0.00 0.00 0.13 0.14
12.2: 0.27 0.04 0.00 0.00 0.16 0.12
12.4: 0.26 0.03 0.00 0.00 0.12 0.14
12.6: 0.30 0.04 0.00 0.00 0.15 0.15
12.8: 0.28 0.03 0.00 0.00 0.16 0.13
13.0: 0.30 0.04 0.00 0.00 0.17 0.13
13.2: 0.31 0.04 0.00 0.00 0.14 0.16
13.4: 0.30 0.04 0.00 0.00 0.14 0.16
13.6: 0.29 0.04 0.00 0.00 0.15 0.14
13.8: 0.29 0.04 0.00 0.00 0.16 0.13
14.0: 0.28 0.04 0.00 0.00 0.14 0.14

